# Piezoelectricity, polarisation and second harmonics: Ce3Tl2Zn2O9, polymorph S1

The nominal charges in Ce3Tl2Zn2O9 are Ce +4, Tl +1, Zn +2 and O -2.

## Strained cells

The point group 1 has no inversion centre, so a strain can polarise the crystal. The relaxed cell was strained in each of the six ways, in both senses, with the atoms held at their fractional places. Each cell gave its polarisation as a Berry phase, its stress and its forces, in r²SCAN+rVV10 in our DFT code, on a mesh of 5×5×2 k-points. Shears are engineering strains, and a positive stress is a tension. The phases are along the cell's three vectors, in cycles, and only their changes mean anything. For each cell our DFT code printed the axis, the mesh, and the electronic, ionic and total phases, and returned the stress in GPa, as xx, yy, zz, yz, xz and xy, and the forces in eV/Å:

```
strain xx +1%
b1 5×5×2 -0.73604065 264.52607885 263.79003820
b2 5×5×2 0.80250624 310.98278343 311.78528967
b3 5×5×2 -0.84635913 276.87444843 276.02808930
stress 2.1094 1.1647 0.8287 -0.0145 -0.0239 0.0153
O1 -0.05246 0.01967 0.00176
O2 0.06001 -0.00759 0.05481
O3 -0.01819 -0.00368 0.01973
O4 -0.01840 0.03500 0.01833
O5 0.07850 -0.04846 0.01035
O6 -0.03594 0.01664 -0.08884
O7 -0.01962 0.01646 0.00866
O8 0.00871 0.01925 0.03951
O9 -0.00549 -0.00098 -0.02024
O10 -0.00431 -0.00175 -0.05024
O11 0.01176 -0.00535 0.01393
O12 -0.01193 0.00902 -0.02340
O13 -0.01648 0.02980 -0.04461
O14 0.00401 -0.01540 -0.03796
O15 -0.00075 0.00701 0.01342
O16 0.00024 0.01491 -0.00929
O17 0.00421 0.00104 0.04594
O18 0.06412 0.06290 0.03716
O19 -0.01183 -0.03166 0.00412
O20 -0.08966 0.02348 0.00583
O21 0.02121 -0.00182 0.04272
O22 -0.00475 -0.00083 0.06709
O23 -0.07458 -0.00743 -0.02372
O24 0.05023 -0.02907 -0.02581
O25 0.02318 0.04020 0.03235
O26 0.01546 -0.02805 -0.03731
O27 0.00719 -0.00414 -0.00708
O28 0.00915 0.00783 -0.00905
O29 0.00516 0.01813 0.00311
O30 -0.00067 -0.01919 0.02662
O31 -0.00081 -0.00620 0.01422
O32 -0.00498 0.00147 -0.00026
O33 -0.00219 -0.00906 0.02742
O34 0.00548 -0.00543 -0.00140
O35 -0.00814 -0.01749 -0.06229
O36 0.03777 0.02605 0.00049
Zn1 0.05247 -0.05141 0.07171
Zn2 -0.03648 -0.00792 0.04910
Zn3 0.04998 -0.00344 -0.01954
Zn4 0.00003 -0.00042 -0.07064
Zn5 -0.00418 0.05629 -0.00491
Zn6 -0.00359 -0.00898 0.04804
Zn7 -0.02718 0.02155 -0.04929
Zn8 -0.04509 -0.06914 -0.02005
Ce1 0.02452 0.00013 -0.02538
Ce2 0.04304 0.00268 0.01344
Ce3 0.09856 -0.00365 0.03495
Ce4 0.02721 0.01217 0.00906
Ce5 -0.07446 0.02077 -0.05017
Ce6 0.01241 -0.00457 0.05575
Ce7 -0.03772 0.00121 0.01674
Ce8 -0.03746 -0.00133 -0.01608
Ce9 -0.02844 0.01613 -0.00457
Ce10 -0.00855 -0.01117 0.00257
Ce11 -0.00933 -0.02507 0.03055
Ce12 -0.04235 0.01555 -0.03699
Tl1 0.05409 -0.00467 -0.04673
Tl2 -0.07687 -0.03784 -0.03339
Tl3 -0.01497 0.01104 -0.04000
Tl4 -0.09919 -0.00125 -0.01068
Tl5 0.02289 0.03459 -0.00483
Tl6 0.01109 0.01120 0.03818
Tl7 0.02745 -0.03502 0.01268
Tl8 0.09691 -0.04266 0.00448

strain xx -1%
b1 5×5×2 -0.73143459 264.52607885 263.79464426
b2 5×5×2 0.79695092 310.98278343 311.77973435
b3 5×5×2 -0.84815778 276.87444843 276.02629065
stress -2.2925 -1.2161 -0.8981 0.0161 0.0274 -0.0142
O1 0.05629 -0.01921 -0.00410
O2 -0.06353 0.00877 -0.06192
O3 0.02043 0.00277 -0.02077
O4 0.01841 -0.03568 -0.02149
O5 -0.08323 0.05716 -0.01418
O6 0.03748 -0.01820 0.10118
O7 0.02076 -0.01689 -0.00961
O8 -0.00819 -0.02130 -0.04813
O9 0.00552 0.00060 0.02945
O10 0.00533 0.00246 0.06149
O11 -0.01231 0.00535 -0.01917
O12 0.01155 -0.00947 0.03257
O13 0.01742 -0.03040 0.05183
O14 -0.00506 0.01601 0.04800
O15 0.00119 -0.00711 -0.01850
O16 -0.00032 -0.01535 0.00511
O17 -0.00385 -0.00084 -0.05564
O18 -0.06554 -0.07235 -0.04356
O19 0.01355 0.03499 -0.00750
O20 0.09918 -0.02736 -0.01100
O21 -0.02077 0.00063 -0.05003
O22 0.00383 0.00071 -0.07454
O23 0.08279 0.00928 0.02885
O24 -0.05779 0.02952 0.03068
O25 -0.02854 -0.04613 -0.03350
O26 -0.01494 0.02913 0.04513
O27 -0.00758 0.00471 0.01363
O28 -0.01062 -0.00853 0.01647
O29 -0.00510 -0.01774 0.00432
O30 0.00145 0.01952 -0.02172
O31 0.00095 0.00667 -0.01816
O32 0.00494 -0.00153 -0.00305
O33 0.00187 0.00921 -0.03567
O34 -0.00508 0.00547 -0.00299
O35 0.00867 0.01772 0.07138
O36 -0.03847 -0.02547 -0.00207
Zn1 -0.06181 0.05440 -0.07986
Zn2 0.04647 0.00877 -0.05257
Zn3 -0.05926 0.00350 0.02411
Zn4 -0.00053 0.00773 0.08255
Zn5 0.00686 -0.06180 0.00648
Zn6 0.00122 0.00660 -0.06116
Zn7 0.03129 -0.02736 0.05448
Zn8 0.05065 0.07857 0.02439
Ce1 -0.02608 -0.00010 0.02468
Ce2 -0.04574 -0.00274 -0.01744
Ce3 -0.10599 0.00352 -0.03896
Ce4 -0.03236 -0.01135 -0.00732
Ce5 0.08012 -0.02240 0.05456
Ce6 -0.01181 0.00549 -0.06132
Ce7 0.04080 -0.00182 -0.02094
Ce8 0.03962 0.00200 0.01410
Ce9 0.02936 -0.01578 0.00467
Ce10 0.00875 0.01233 -0.00645
Ce11 0.00919 0.02220 -0.03725
Ce12 0.04837 -0.01800 0.03557
Tl1 -0.05882 0.00412 0.04941
Tl2 0.07962 0.04072 0.03641
Tl3 0.01821 -0.01087 0.04450
Tl4 0.10766 0.00002 0.01436
Tl5 -0.02818 -0.03590 0.00801
Tl6 -0.00865 -0.01649 -0.04167
Tl7 -0.03441 0.04180 -0.01313
Tl8 -0.10518 0.04582 -0.00287

strain yy +1%
b1 5×5×2 -0.73097278 264.52607885 263.79510607
b2 5×5×2 0.80104927 310.98278343 311.78383270
b3 5×5×2 -0.84646038 276.87444843 276.02798805
stress 1.1604 2.1032 0.8194 -0.0139 -0.0425 0.0235
O1 -0.05808 0.06085 0.02907
O2 -0.00853 0.03234 -0.04788
O3 -0.00898 -0.01206 -0.00377
O4 0.02005 -0.04092 -0.06590
O5 0.05122 0.01887 0.02585
O6 0.03953 -0.00021 0.02375
O7 0.01487 0.01324 -0.00311
O8 -0.04055 -0.00076 -0.04830
O9 0.01562 -0.00131 -0.00114
O10 0.02093 -0.00267 -0.01059
O11 0.02057 -0.01143 0.00686
O12 -0.00827 -0.00856 -0.00082
O13 0.02923 0.07756 0.00357
O14 -0.00054 -0.00888 0.00788
O15 0.00384 -0.00528 -0.00535
O16 -0.00385 -0.00562 -0.04413
O17 -0.01850 0.00328 0.02391
O18 0.02018 -0.01589 -0.00293
O19 -0.02822 -0.01292 -0.00814
O20 0.00875 -0.01838 -0.03469
O21 -0.00521 -0.06636 -0.02027
O22 -0.02911 0.05568 -0.01981
O23 -0.00292 0.00505 0.03938
O24 0.00553 -0.00215 0.06416
O25 -0.05604 0.09538 0.01686
O26 -0.01210 -0.01090 0.07460
O27 -0.01336 0.00170 0.01750
O28 -0.01414 0.00392 -0.00559
O29 0.00532 0.00987 0.01370
O30 0.00244 -0.00511 0.03781
O31 -0.01250 -0.00976 -0.02563
O32 0.00915 0.00966 -0.02214
O33 -0.00174 0.00640 -0.00120
O34 0.00525 0.01031 -0.00376
O35 0.02677 -0.06090 0.02615
O36 -0.04046 -0.13933 0.04334
Zn1 -0.05852 0.04105 0.06337
Zn2 -0.01775 -0.00223 0.05111
Zn3 0.00423 0.00654 -0.06299
Zn4 0.00886 0.04316 -0.05479
Zn5 0.05266 -0.00298 -0.00700
Zn6 -0.01270 -0.04047 0.04183
Zn7 0.04263 -0.02137 -0.09191
Zn8 0.05646 0.04250 -0.01563
Ce1 0.00118 -0.02814 0.03645
Ce2 0.00270 0.03120 0.01342
Ce3 0.02163 -0.02845 -0.00160
Ce4 -0.01785 0.05374 0.00849
Ce5 -0.01767 -0.00302 0.04321
Ce6 -0.00142 0.00610 0.02336
Ce7 -0.00111 0.01833 -0.01550
Ce8 -0.00280 -0.02201 -0.00931
Ce9 -0.00391 0.09564 0.00982
Ce10 -0.00606 0.00721 -0.00642
Ce11 -0.00396 -0.07056 -0.05961
Ce12 0.01420 -0.05988 -0.03541
Tl1 0.03276 -0.00872 -0.02800
Tl2 -0.02898 -0.04808 -0.01259
Tl3 -0.01206 0.01635 -0.03592
Tl4 -0.03064 0.01846 0.00238
Tl5 0.01216 0.08538 0.00005
Tl6 0.00827 0.00730 0.03939
Tl7 -0.00002 -0.08381 0.02737
Tl8 0.02159 -0.01790 -0.00294

strain yy -1%
b1 5×5×2 -0.73655944 264.52607885 263.78951941
b2 5×5×2 0.79837963 310.98278343 311.78116306
b3 5×5×2 -0.84808402 276.87444843 276.02636440
stress -1.2205 -2.2823 -0.8869 0.0187 0.0468 -0.0237
O1 0.06434 -0.06343 -0.03195
O2 0.01136 -0.03391 0.05605
O3 0.00869 0.01238 0.00311
O4 -0.02402 0.04160 0.07812
O5 -0.05434 -0.01983 -0.02751
O6 -0.03930 0.00016 -0.02943
O7 -0.01487 -0.01491 0.00351
O8 0.04335 0.00149 0.05580
O9 -0.01674 0.00174 -0.00258
O10 -0.02140 0.00252 0.00657
O11 -0.02088 0.01248 0.00073
O12 0.00865 0.00863 -0.00262
O13 -0.03315 -0.08705 -0.00828
O14 0.00046 0.00953 -0.01115
O15 -0.00417 0.00604 0.01284
O16 0.00451 0.00635 0.05521
O17 0.01903 -0.00245 -0.01905
O18 -0.02012 0.01782 0.00033
O19 0.03044 0.01489 0.00509
O20 -0.00939 0.01867 0.04068
O21 0.00759 0.07519 0.02555
O22 0.03013 -0.06353 0.02741
O23 0.00072 -0.00450 -0.04694
O24 -0.00646 0.00066 -0.07422
O25 0.06096 -0.10445 -0.02053
O26 0.01499 0.01237 -0.08486
O27 0.01376 -0.00243 -0.02404
O28 0.01396 -0.00345 0.00139
O29 -0.00596 -0.00972 -0.01951
O30 -0.00248 0.00572 -0.04715
O31 0.01296 0.00950 0.03531
O32 -0.00961 -0.01082 0.03145
O33 0.00251 -0.00686 0.00653
O34 -0.00586 -0.01135 0.01086
O35 -0.02955 0.06757 -0.03157
O36 0.04515 0.15710 -0.04948
Zn1 0.06730 -0.05282 -0.07171
Zn2 0.01327 0.00134 -0.05967
Zn3 -0.00162 -0.00557 0.07359
Zn4 -0.00839 -0.05060 0.06168
Zn5 -0.05914 0.00738 0.00890
Zn6 0.01347 0.05318 -0.04919
Zn7 -0.04920 0.02527 0.09857
Zn8 -0.06762 -0.05203 0.02248
Ce1 -0.00088 0.03004 -0.04191
Ce2 -0.00287 -0.03316 -0.01745
Ce3 -0.01879 0.03024 0.00249
Ce4 0.02076 -0.05896 -0.00645
Ce5 0.01500 0.00366 -0.04950
Ce6 0.00471 -0.00702 -0.02627
Ce7 0.00146 -0.02007 0.01329
Ce8 0.00267 0.02405 0.00689
Ce9 0.00287 -0.10644 -0.01354
Ce10 0.00581 -0.00792 0.00300
Ce11 0.00463 0.07478 0.06324
Ce12 -0.01741 0.06746 0.03387
Tl1 -0.03292 0.00954 0.03004
Tl2 0.03131 0.05167 0.01453
Tl3 0.01549 -0.01617 0.04064
Tl4 0.03374 -0.02301 0.00242
Tl5 -0.01555 -0.08954 0.00472
Tl6 -0.00564 -0.01249 -0.04306
Tl7 -0.00324 0.09526 -0.02994
Tl8 -0.02456 0.01826 0.00261

strain zz +1%
b1 5×5×2 -0.73647230 264.52607885 263.78960655
b2 5×5×2 0.79864593 310.98278343 311.78142936
b3 5×5×2 -0.84691905 276.87444843 276.02752938
stress 0.8293 0.8239 2.3621 -0.0220 -0.0380 0.0275
O1 0.03627 0.03320 -0.14578
O2 0.01500 0.01389 -0.06388
O3 0.02510 0.02830 0.06835
O4 -0.01065 -0.01001 0.05968
O5 -0.06901 0.02291 0.09985
O6 -0.01507 -0.00832 0.05786
O7 -0.06135 -0.04391 0.01011
O8 0.00139 -0.00675 -0.05152
O9 -0.01129 -0.00382 0.00079
O10 -0.01177 0.00546 0.02382
O11 0.00179 -0.00331 0.00791
O12 0.00898 -0.00647 -0.02140
O13 0.00862 0.00627 -0.10093
O14 0.00734 -0.00210 -0.01032
O15 -0.00481 -0.00889 0.00895
O16 0.00638 -0.00999 0.03187
O17 0.00594 -0.00537 -0.01526
O18 -0.02643 -0.02851 -0.14508
O19 0.06050 0.05845 -0.05688
O20 -0.02061 -0.00089 -0.09384
O21 0.02030 0.00058 0.10145
O22 -0.00238 0.01527 0.10238
O23 0.00243 0.02030 0.09169
O24 0.01232 0.00033 0.10648
O25 0.01980 -0.05078 0.10979
O26 0.00523 -0.00732 -0.06084
O27 0.01709 0.00701 -0.00460
O28 0.01344 -0.01218 -0.00109
O29 -0.00441 -0.00006 0.01228
O30 -0.01000 0.00201 -0.01196
O31 -0.00050 0.01068 -0.00530
O32 -0.00278 0.00798 -0.01566
O33 0.00546 0.01334 -0.00120
O34 -0.01295 0.01129 0.00662
O35 -0.00395 -0.01529 -0.08174
O36 0.08391 0.03450 -0.07629
Zn1 -0.02254 -0.02137 -0.03696
Zn2 0.05762 -0.03090 -0.03989
Zn3 0.02447 0.03803 0.05641
Zn4 -0.02689 -0.01720 0.07575
Zn5 0.03784 0.02280 0.07606
Zn6 -0.03887 0.04674 -0.03738
Zn7 -0.06792 -0.05669 0.04502
Zn8 0.02495 0.01396 0.02241
Ce1 0.01926 -0.00492 0.00131
Ce2 0.01011 0.00703 0.02368
Ce3 0.02506 -0.00085 0.05025
Ce4 -0.04049 -0.00802 0.07383
Ce5 -0.02645 -0.02022 -0.04308
Ce6 -0.00666 -0.01342 0.07262
Ce7 -0.00782 0.01123 -0.00236
Ce8 -0.01533 -0.00879 -0.02754
Ce9 -0.00290 0.02486 0.01982
Ce10 0.00665 0.02894 -0.03614
Ce11 -0.01982 -0.02563 -0.05733
Ce12 0.03517 0.02000 -0.08224
Tl1 0.03985 -0.01438 -0.08002
Tl2 -0.05880 -0.02941 -0.05512
Tl3 -0.04473 -0.01868 -0.10621
Tl4 -0.04440 0.00488 -0.02665
Tl5 0.00551 0.02719 0.03483
Tl6 0.01284 0.00203 0.10040
Tl7 0.00286 -0.03302 0.00463
Tl8 0.03193 -0.01188 0.03756

strain zz -1%
b1 5×5×2 -0.73092642 264.52607885 263.79515243
b2 5×5×2 0.80105770 310.98278343 311.78384113
b3 5×5×2 -0.84773071 276.87444843 276.02671771
stress -0.8968 -0.8815 -2.4857 0.0243 0.0394 -0.0292
O1 -0.04058 -0.03770 0.15977
O2 -0.01318 -0.01419 0.06626
O3 -0.02665 -0.03098 -0.07506
O4 0.01135 0.01042 -0.06386
O5 0.07978 -0.02220 -0.10637
O6 0.01700 0.00954 -0.06334
O7 0.07174 0.05119 -0.00668
O8 0.00031 0.00763 0.05475
O9 0.01095 0.00392 -0.00111
O10 0.01229 -0.00548 -0.02690
O11 -0.00149 0.00264 -0.00698
O12 -0.01001 0.00682 0.02325
O13 -0.00993 -0.00419 0.10553
O14 -0.00743 0.00220 0.01190
O15 0.00493 0.00929 -0.00848
O16 -0.00627 0.01025 -0.03517
O17 -0.00638 0.00609 0.02128
O18 0.03155 0.03139 0.16058
O19 -0.06857 -0.06589 0.05900
O20 0.01919 -0.00019 0.09697
O21 -0.02030 -0.00202 -0.10622
O22 0.00198 -0.01560 -0.10429
O23 -0.00499 -0.02142 -0.09595
O24 -0.01261 -0.00171 -0.11107
O25 -0.02245 0.05627 -0.11559
O26 -0.00419 0.00752 0.06592
O27 -0.01789 -0.00701 0.00819
O28 -0.01465 0.01304 0.00166
O29 0.00460 0.00109 -0.01180
O30 0.01104 -0.00258 0.01894
O31 0.00046 -0.01134 0.00740
O32 0.00284 -0.00787 0.01650
O33 -0.00515 -0.01409 0.00458
O34 0.01399 -0.01191 -0.00604
O35 0.00400 0.01352 0.08582
O36 -0.09536 -0.03763 0.08324
Zn1 0.02641 0.02216 0.05414
Zn2 -0.06645 0.03480 0.05146
Zn3 -0.02857 -0.04433 -0.07277
Zn4 0.03220 0.02322 -0.09454
Zn5 -0.04299 -0.02494 -0.08833
Zn6 0.04250 -0.05312 0.04448
Zn7 0.07516 0.06171 -0.05779
Zn8 -0.02927 -0.01385 -0.03129
Ce1 -0.02011 0.00502 -0.00423
Ce2 -0.01019 -0.00719 -0.02740
Ce3 -0.02555 0.00101 -0.05380
Ce4 0.04397 0.00986 -0.08310
Ce5 0.02888 0.02052 0.04410
Ce6 0.00918 0.01429 -0.07921
Ce7 0.00829 -0.01255 -0.00114
Ce8 0.01523 0.00977 0.02502
Ce9 0.00191 -0.02833 -0.02132
Ce10 -0.00673 -0.02961 0.03617
Ce11 0.02022 0.02674 0.05730
Ce12 -0.03894 -0.02143 0.08756
Tl1 -0.04175 0.01505 0.08241
Tl2 0.06359 0.03245 0.06196
Tl3 0.05041 0.02249 0.11791
Tl4 0.04775 -0.00754 0.03605
Tl5 -0.00938 -0.02792 -0.03778
Tl6 -0.01079 -0.00700 -0.10427
Tl7 -0.00733 0.03835 -0.00473
Tl8 -0.03748 0.01151 -0.04345

strain yz +2%
b1 5×5×2 -0.73400151 264.52607885 263.79207734
b2 5×5×2 0.80514178 310.98278343 311.78792521
b3 5×5×2 -0.84604844 276.87444843 276.02839998
stress -0.0708 -0.0882 -0.1026 0.9530 0.0451 -0.0553
O1 -0.04424 -0.00294 0.09485
O2 -0.00799 -0.04717 0.00363
O3 -0.00232 -0.00199 0.03820
O4 0.03664 -0.20735 -0.03929
O5 -0.06175 0.05873 0.01310
O6 0.00258 0.03476 -0.02345
O7 -0.00730 -0.04331 -0.07994
O8 -0.00252 -0.06345 0.01026
O9 0.01505 0.01391 0.00659
O10 -0.00332 0.00489 -0.00814
O11 0.00049 -0.00694 0.01088
O12 -0.00348 0.01812 -0.02039
O13 0.00189 0.06247 0.02464
O14 0.00194 0.03822 0.00820
O15 -0.00104 -0.01578 -0.01073
O16 0.00913 -0.06922 -0.01142
O17 0.00726 0.02051 -0.00155
O18 0.01601 -0.03533 -0.01015
O19 0.03479 0.03102 0.04758
O20 -0.00253 -0.09886 0.01776
O21 -0.03054 -0.09673 -0.04422
O22 0.02351 -0.09975 0.04006
O23 0.01257 0.03396 0.02463
O24 -0.01547 0.13133 0.01321
O25 -0.07129 0.14080 -0.09953
O26 -0.03574 0.21583 0.01223
O27 -0.00156 0.03701 -0.00180
O28 -0.01407 -0.00160 -0.01173
O29 -0.00150 0.02591 -0.01082
O30 -0.00411 0.04180 0.00500
O31 -0.01231 -0.03985 0.00492
O32 0.01186 -0.02462 -0.00494
O33 0.00153 -0.02707 0.01650
O34 0.00346 -0.00586 0.01688
O35 -0.00628 0.10802 -0.01434
O36 0.01737 0.04854 0.05238
Zn1 0.01438 0.16711 -0.00250
Zn2 0.02610 0.14763 -0.03536
Zn3 0.01691 -0.11619 0.03889
Zn4 -0.01844 -0.05144 -0.02594
Zn5 0.08163 -0.06678 0.01094
Zn6 0.03198 -0.02163 0.07060
Zn7 0.02074 -0.14633 -0.09881
Zn8 -0.01826 -0.06546 -0.00299
Ce1 -0.01080 0.02334 -0.00841
Ce2 -0.01103 -0.00748 0.01885
Ce3 -0.00728 -0.00603 0.01672
Ce4 0.02918 -0.02376 -0.03064
Ce5 0.00023 0.04110 -0.01846
Ce6 -0.00359 0.05794 -0.02826
Ce7 0.00729 0.00095 0.02645
Ce8 0.01536 -0.00978 -0.00980
Ce9 -0.01500 0.07189 0.02398
Ce10 0.01467 -0.07167 0.03335
Ce11 0.00374 -0.08711 -0.02267
Ce12 -0.04795 -0.01602 0.05483
Tl1 0.00890 -0.00768 -0.01869
Tl2 -0.02146 -0.02422 -0.04743
Tl3 0.00112 -0.01621 -0.03095
Tl4 -0.01574 -0.00006 0.00636
Tl5 0.00389 0.01286 0.02953
Tl6 0.03371 0.00749 0.00800
Tl7 -0.01647 0.03223 -0.00511
Tl8 0.00948 -0.00263 -0.02137

strain yz -2%
b1 5×5×2 -0.73357472 264.52607885 263.79250414
b2 5×5×2 0.79456544 310.98278343 311.77734887
b3 5×5×2 -0.84865660 276.87444843 276.02579182
stress -0.0096 -0.0232 -0.0098 -0.9497 -0.0378 0.0533
O1 0.04629 0.00277 -0.09551
O2 0.01073 0.04028 0.00444
O3 0.00187 0.00043 -0.03469
O4 -0.03994 0.21195 0.04690
O5 0.06318 -0.05622 -0.01909
O6 -0.00235 -0.03198 0.01440
O7 0.01195 0.04562 0.07697
O8 0.00620 0.06681 -0.00070
O9 -0.01632 -0.01417 -0.00877
O10 0.00275 -0.00423 0.00550
O11 -0.00062 0.00872 -0.00487
O12 0.00409 -0.01798 0.01847
O13 -0.00376 -0.06773 -0.02547
O14 -0.00247 -0.03547 -0.01114
O15 0.00032 0.01540 0.01709
O16 -0.00859 0.06777 0.02093
O17 -0.00683 -0.02016 0.00483
O18 -0.01130 0.03432 0.01229
O19 -0.03890 -0.03383 -0.04823
O20 -0.00160 0.09743 -0.00727
O21 0.03256 0.10347 0.04622
O22 -0.02226 0.09333 -0.03304
O23 -0.01626 -0.03721 -0.03432
O24 0.01683 -0.13147 -0.02713
O25 0.06786 -0.14086 0.08488
O26 0.04174 -0.21835 -0.02232
O27 0.00122 -0.03677 -0.00290
O28 0.01382 0.00008 0.00882
O29 0.00065 -0.02587 0.00715
O30 0.00499 -0.04013 -0.01153
O31 0.01322 0.04210 0.00307
O32 -0.01213 0.02383 0.01333
O33 -0.00112 0.02761 -0.01292
O34 -0.00384 0.00620 -0.01099
O35 0.00285 -0.10674 0.00926
O36 -0.02091 -0.04291 -0.05391
Zn1 -0.00967 -0.17498 -0.00092
Zn2 -0.02903 -0.14596 0.02906
Zn3 -0.01691 0.11483 -0.03417
Zn4 0.01889 0.04560 0.03213
Zn5 -0.08569 0.06736 -0.01356
Zn6 -0.02830 0.02002 -0.06631
Zn7 -0.02333 0.15440 0.10244
Zn8 0.01358 0.06163 0.00321
Ce1 0.00905 -0.02370 0.00651
Ce2 0.01004 0.00659 -0.02455
Ce3 0.00896 0.00655 -0.02129
Ce4 -0.02315 0.01736 0.03233
Ce5 -0.00137 -0.03954 0.02073
Ce6 0.00605 -0.05601 0.01459
Ce7 -0.00603 -0.00313 -0.03203
Ce8 -0.01435 0.01022 0.00953
Ce9 0.01490 -0.08490 -0.03621
Ce10 -0.01521 0.07119 -0.02611
Ce11 -0.00270 0.09568 0.03047
Ce12 0.04179 0.02660 -0.05624
Tl1 -0.01083 0.01065 0.02717
Tl2 0.02256 0.02640 0.05111
Tl3 0.00543 0.01918 0.04017
Tl4 0.01696 -0.00283 -0.00113
Tl5 -0.00539 -0.00799 -0.02667
Tl6 -0.03023 -0.01361 -0.01736
Tl7 0.01288 -0.02860 0.00600
Tl8 -0.01283 0.00091 0.02139

strain xz +2%
b1 5×5×2 -0.72793321 264.52607885 263.79814564
b2 5×5×2 0.79970812 310.98278343 311.78249155
b3 5×5×2 -0.84813987 276.87444843 276.02630856
stress -0.1126 -0.1265 -0.1381 0.0434 0.9712 -0.0138
O1 -0.00912 -0.03039 0.03869
O2 0.14409 -0.02875 0.03453
O3 0.03065 -0.00867 0.03407
O4 0.04330 -0.00481 -0.02525
O5 0.12948 -0.06482 -0.13851
O6 -0.25057 0.02933 -0.05426
O7 -0.01245 -0.00137 -0.11381
O8 0.15607 0.02654 0.01678
O9 -0.03261 -0.00138 -0.01008
O10 -0.07407 0.00836 -0.01177
O11 0.03151 -0.00257 -0.00273
O12 -0.02617 0.00915 0.01441
O13 -0.09707 0.01281 0.03918
O14 -0.06435 -0.00675 0.00706
O15 0.02280 0.01191 0.00677
O16 0.00452 0.00041 -0.00426
O17 0.05007 -0.00829 0.01565
O18 0.03779 0.01070 -0.02251
O19 0.03888 0.03209 0.04896
O20 0.09787 -0.03266 -0.04665
O21 0.05337 0.02521 0.03601
O22 0.12380 -0.02322 0.01311
O23 -0.10117 -0.02649 -0.04731
O24 -0.10564 0.02139 0.03692
O25 0.05508 -0.06451 0.01472
O26 -0.03720 -0.01010 -0.00986
O27 -0.03148 0.00443 0.02263
O28 -0.01042 0.00329 0.02288
O29 -0.01304 0.00387 -0.00583
O30 0.01989 0.00283 -0.00347
O31 0.04132 0.00414 0.01171
O32 0.01895 -0.00443 -0.00957
O33 0.05419 -0.00509 -0.00075
O34 -0.00158 -0.01203 -0.00910
O35 -0.07515 -0.01258 0.03184
O36 -0.03121 0.00632 0.18138
Zn1 0.16880 0.01212 0.01289
Zn2 -0.00757 0.03992 0.07197
Zn3 -0.00385 0.01297 0.04340
Zn4 -0.19228 -0.01480 -0.04605
Zn5 -0.05705 0.07663 0.02828
Zn6 0.14216 0.02979 -0.04534
Zn7 -0.07846 0.01563 -0.09955
Zn8 -0.03269 -0.00282 0.01616
Ce1 -0.02259 0.00682 0.03032
Ce2 0.02141 -0.01196 0.01576
Ce3 0.09191 -0.01447 0.02695
Ce4 -0.02659 0.01768 -0.07848
Ce5 -0.08382 0.03291 -0.05605
Ce6 0.10833 -0.00260 -0.02264
Ce7 -0.00598 -0.00411 -0.01748
Ce8 -0.00290 0.01078 -0.02235
Ce9 -0.03370 -0.01172 0.01244
Ce10 -0.03965 -0.02205 0.00354
Ce11 0.01149 0.01716 -0.04686
Ce12 -0.03282 -0.04544 0.07333
Tl1 -0.05594 0.00630 0.06132
Tl2 -0.04808 -0.01452 -0.08000
Tl3 -0.02131 -0.00458 -0.03831
Tl4 -0.01072 -0.01932 -0.02786
Tl5 -0.00476 -0.00103 0.00296
Tl6 0.01315 0.02366 0.01346
Tl7 0.00160 -0.01070 -0.01007
Tl8 0.02155 0.01385 0.06667

strain xz -2%
b1 5×5×2 -0.73889986 264.52607885 263.78717899
b2 5×5×2 0.79975714 310.98278343 311.78254057
b3 5×5×2 -0.84655318 276.87444843 276.02789525
stress -0.0100 0.0518 0.0171 -0.0395 -0.9670 0.0127
O1 0.00895 0.03178 -0.03937
O2 -0.14474 0.03174 -0.04541
O3 -0.03122 0.01038 -0.03375
O4 -0.03839 0.00329 0.01679
O5 -0.12161 0.06485 0.12420
O6 0.25690 -0.03142 0.06287
O7 0.02139 0.00655 0.10832
O8 -0.16015 -0.03054 -0.02371
O9 0.03037 0.00095 0.01780
O10 0.07207 -0.00791 0.02100
O11 -0.03250 0.00351 -0.00077
O12 0.02825 -0.00941 -0.00606
O13 0.09526 -0.01021 -0.02797
O14 0.06352 0.00811 0.00201
O15 -0.02396 -0.01190 -0.01033
O16 -0.00388 -0.00078 0.00134
O17 -0.04980 0.00846 -0.02281
O18 -0.03549 -0.01509 0.01908
O19 -0.04317 -0.03619 -0.04511
O20 -0.08874 0.02855 0.04303
O21 -0.05856 -0.02824 -0.04675
O22 -0.12202 0.02500 -0.02319
O23 0.10742 0.02872 0.04970
O24 0.09938 -0.02091 -0.03172
O25 -0.05706 0.06303 -0.01850
O26 0.03217 0.01115 0.01937
O27 0.03168 -0.00412 -0.01761
O28 0.01114 -0.00396 -0.01659
O29 0.01134 -0.00347 0.01075
O30 -0.01964 -0.00194 0.00590
O31 -0.04076 -0.00339 -0.01465
O32 -0.01849 0.00372 0.00775
O33 -0.05376 0.00464 -0.00505
O34 0.00022 0.01182 0.00631
O35 0.07590 0.00959 -0.02203
O36 0.02070 -0.01208 -0.18017
Zn1 -0.17702 -0.01165 -0.01849
Zn2 0.00336 -0.03566 -0.06224
Zn3 -0.00184 -0.01264 -0.03794
Zn4 0.19441 0.02004 0.05488
Zn5 0.05594 -0.08058 -0.03342
Zn6 -0.14182 -0.03052 0.03369
Zn7 0.08875 -0.01541 0.09590
Zn8 0.03114 0.00541 -0.01455
Ce1 0.02085 -0.00615 -0.03416
Ce2 -0.02243 0.01105 -0.02257
Ce3 -0.10111 0.01496 -0.03972
Ce4 0.02306 -0.01326 0.07991
Ce5 0.09487 -0.03404 0.06377
Ce6 -0.10518 0.00303 0.00672
Ce7 0.00743 0.00222 0.01641
Ce8 0.00465 -0.00906 0.02177
Ce9 0.03371 0.01161 -0.01294
Ce10 0.04099 0.02071 0.00177
Ce11 -0.00810 -0.01928 0.05074
Ce12 0.03826 0.03910 -0.07139
Tl1 0.04876 -0.00701 -0.05088
Tl2 0.05472 0.01921 0.09209
Tl3 0.02587 0.00832 0.04523
Tl4 0.01162 0.01676 0.03698
Tl5 -0.00004 0.00279 0.00098
Tl6 -0.01163 -0.02834 -0.02365
Tl7 -0.00492 0.01717 0.00876
Tl8 -0.02710 -0.01308 -0.07224

strain xy +2%
b1 5×5×2 -0.72779268 264.52607885 263.79828617
b2 5×5×2 0.80337385 310.98278343 311.78615728
b3 5×5×2 -0.84941823 276.87444843 276.02503020
stress 0.0055 0.0247 0.0382 -0.0524 -0.0113 1.5994
O1 0.04527 -0.10888 -0.03859
O2 -0.05324 -0.02393 -0.01494
O3 -0.00307 0.01848 0.00563
O4 0.01240 0.08181 0.02200
O5 -0.10895 0.13019 -0.08373
O6 0.05212 0.02455 0.01764
O7 0.07559 0.08192 0.00563
O8 0.07469 -0.01191 0.02292
O9 -0.01212 0.02145 -0.00501
O10 0.00042 0.01846 0.01562
O11 0.00022 0.01194 0.01253
O12 0.01065 -0.01335 -0.00801
O13 0.05985 0.07397 0.01221
O14 -0.00801 -0.00700 0.00972
O15 0.01360 -0.00697 -0.00331
O16 0.01329 -0.00224 0.01444
O17 0.02022 -0.00562 -0.01194
O18 0.10037 0.06488 0.00931
O19 -0.08636 -0.08024 0.03507
O20 0.06553 -0.02796 -0.02352
O21 -0.00784 -0.04335 0.00469
O22 -0.00024 -0.05285 0.01680
O23 -0.03436 -0.00852 -0.00252
O24 -0.04421 0.00973 0.02376
O25 0.11226 -0.09435 -0.07311
O26 -0.02561 -0.06197 -0.01932
O27 -0.00982 -0.02619 -0.00992
O28 0.02166 -0.02078 0.01708
O29 0.01311 0.00429 0.01298
O30 -0.00925 0.00902 -0.00561
O31 -0.01461 -0.00666 0.01734
O32 -0.00496 0.00965 -0.00983
O33 -0.01840 -0.01121 -0.00695
O34 -0.01262 0.02385 0.01338
O35 -0.06531 0.07423 -0.00573
O36 -0.00688 -0.07567 0.01065
Zn1 -0.11978 -0.16214 -0.00432
Zn2 -0.00939 0.04685 0.02443
Zn3 -0.00009 -0.04840 -0.01161
Zn4 -0.08313 0.00542 -0.00986
Zn5 0.04778 0.01769 0.06844
Zn6 0.04033 -0.01063 0.01937
Zn7 0.10150 0.12437 0.01174
Zn8 -0.07943 0.12473 -0.00522
Ce1 0.00610 -0.00064 -0.00681
Ce2 -0.00347 -0.00313 -0.01135
Ce3 -0.01217 0.00306 -0.01536
Ce4 -0.02414 -0.03069 0.03897
Ce5 0.01575 -0.01009 0.00992
Ce6 0.00871 0.00497 -0.02727
Ce7 -0.00558 0.00438 -0.00572
Ce8 0.00099 0.00586 -0.00149
Ce9 -0.00300 -0.01061 -0.01911
Ce10 -0.00351 -0.00124 -0.00061
Ce11 -0.00313 0.01454 -0.00011
Ce12 0.03996 0.03262 -0.05288
Tl1 0.02057 -0.00372 0.00689
Tl2 -0.04682 -0.02231 -0.01493
Tl3 -0.00968 -0.01433 -0.00995
Tl4 -0.01354 -0.03399 -0.01179
Tl5 0.03888 -0.00200 0.02154
Tl6 0.00615 -0.00566 0.02165
Tl7 -0.04410 -0.01500 -0.02500
Tl8 -0.03126 0.02146 0.03313

strain xy -2%
b1 5×5×2 -0.74003064 264.52607885 263.78604821
b2 5×5×2 0.79651711 310.98278343 311.77930054
b3 5×5×2 -0.84510448 276.87444843 276.02934395
stress -0.0534 -0.0694 -0.0751 0.0564 0.0153 -1.5911
O1 -0.03336 0.10443 0.03339
O2 0.05611 0.02672 0.01338
O3 0.00241 -0.02085 -0.00640
O4 -0.01649 -0.08380 -0.02282
O5 0.09400 -0.11937 0.07915
O6 -0.05415 -0.02669 -0.02000
O7 -0.08093 -0.08910 -0.00284
O8 -0.07191 0.01047 -0.02340
O9 0.01183 -0.02190 0.00445
O10 -0.00012 -0.01781 -0.01644
O11 -0.00025 -0.01327 -0.01182
O12 -0.01133 0.01343 0.00809
O13 -0.05985 -0.07316 -0.01273
O14 0.00867 0.00711 -0.00905
O15 -0.01406 0.00738 0.00399
O16 -0.01250 0.00233 -0.01461
O17 -0.02018 0.00662 0.01547
O18 -0.10454 -0.07016 -0.01667
O19 0.09816 0.09109 -0.04368
O20 -0.07177 0.02392 0.02202
O21 0.01066 0.04169 -0.00528
O22 0.00285 0.05553 -0.01276
O23 0.03151 0.01037 0.00173
O24 0.04761 -0.00751 -0.02141
O25 -0.10771 0.07757 0.06874
O26 0.02998 0.06300 0.02011
O27 0.00912 0.02646 0.01363
O28 -0.02296 0.02139 -0.01642
O29 -0.01307 -0.00352 -0.01237
O30 0.00991 -0.00925 0.01083
O31 0.01457 0.00615 -0.01586
O32 0.00480 -0.00851 0.00897
O33 0.01891 0.01050 0.01090
O34 0.01341 -0.02443 -0.01234
O35 0.06464 -0.07675 0.00376
O36 0.00493 0.08223 -0.01178
Zn1 0.13111 0.17033 0.00010
Zn2 0.00730 -0.04685 -0.02314
Zn3 -0.00103 0.04875 0.01453
Zn4 0.08393 -0.00299 0.01143
Zn5 -0.04705 -0.01898 -0.06385
Zn6 -0.04107 0.01001 -0.02193
Zn7 -0.11554 -0.13710 -0.00402
Zn8 0.07566 -0.11381 0.01112
Ce1 -0.00606 0.00043 0.00430
Ce2 0.00396 0.00342 0.01016
Ce3 0.01360 -0.00361 0.01284
Ce4 0.02440 0.03212 -0.04023
Ce5 -0.01589 0.00856 -0.00885
Ce6 -0.00537 -0.00362 0.02531
Ce7 0.00573 -0.00531 0.00269
Ce8 -0.00145 -0.00510 -0.00294
Ce9 0.00221 0.00873 0.01553
Ce10 0.00222 0.00337 -0.00096
Ce11 0.00393 -0.01543 0.00004
Ce12 -0.04281 -0.03416 0.05158
Tl1 -0.01905 0.00127 -0.00836
Tl2 0.05075 0.02964 0.01904
Tl3 0.01460 0.01734 0.01813
Tl4 0.02174 0.02895 0.01710
Tl5 -0.04563 -0.00313 -0.01678
Tl6 -0.00241 0.00131 -0.02090
Tl7 0.03929 0.02658 0.02210
Tl8 0.02398 -0.02295 -0.03391
```

A change of one cycle is a polarisation of one electron's charge times that vector over the volume. For the strain yy the phases change by 0.00559, 0.00267, 0.00162 over 2%. Multiplying by the unstrained vectors, dividing by 964.57 Å³ and by the strain, and taking 1 e/Å² as 16.022 C/m² gives 0.039, 0.020, 0.022 C/m² along x, y and z. Here and below a 3×6 matrix has the polarisation along x, y and z as rows and the strains xx, yy, zz, yz, xz and xy as columns. With the atoms held, and averaged over the symmetry, the piezoelectric tensor e in C/m² is:

```
-0.026   0.039  -0.034   0.002   0.033   0.035
 0.039   0.020  -0.014   0.036  -0.001   0.019
 0.024   0.022   0.011   0.017  -0.011  -0.029
```

Real atoms don't stay put. The strain's forces on them, Λ, shift them by Φ⁻¹Λ, where Φ is the force constants, and the Born charges turn those shifts into a polarisation. The shifts, in Å for a strain of 1, are the following for one atom of each site, along x, y and z:

| Site | xx | yy | zz | yz | xz | xy |
| --- | --- | --- | --- | --- | --- | --- |
| O1 | -1.97 -0.09 -0.25 | 0.39 1.02 -0.46 | -0.64 0.54 -2.25 | -0.39 -0.39 1.02 | -1.92 -0.76 -0.32 | 0.23 -1.15 -0.21 |
| O2 | 1.59 1.33 -0.29 | -1.43 -0.05 -1.24 | 0.18 0.54 -2.01 | 0.38 -1.34 -0.40 | -1.55 0.50 0.39 | -0.15 -0.42 0.09 |
| O3 | -0.36 0.90 0.64 | 0.73 -0.52 0.55 | 0.44 0.68 0.64 | -0.67 1.27 0.07 | 2.70 -1.02 0.22 | -0.71 0.27 0.03 |
| O4 | 0.56 0.47 0.48 | -2.15 -0.05 -2.13 | 0.85 -0.26 2.16 | -0.53 0.96 0.11 | 2.26 -0.17 -0.07 | 0.83 0.42 0.62 |
| O5 | -0.29 -0.04 0.61 | 1.90 0.34 2.35 | -0.68 -0.83 2.91 | -0.62 1.67 -0.21 | 2.35 -0.76 -0.04 | -0.69 0.70 -0.59 |
| O6 | -0.04 -0.98 -0.56 | 0.36 1.32 1.24 | -0.26 -0.96 1.86 | -0.06 1.95 -0.18 | 1.42 -0.48 0.14 | -0.05 0.25 -0.01 |
| O7 | -7.04 7.24 1.14 | 4.26 -3.26 1.28 | -2.19 3.31 1.75 | 0.79 0.38 -0.28 | 1.30 0.35 -0.20 | -0.44 0.92 0.09 |
| O8 | 0.03 -0.11 -0.97 | 0.20 0.50 -1.28 | 0.18 0.03 -2.73 | 0.36 -1.67 0.16 | -1.47 0.03 -0.51 | 0.24 -0.15 -0.12 |
| O9 | -0.03 -0.40 -0.61 | 0.58 0.21 -0.57 | 0.09 -0.20 0.71 | -0.05 0.85 0.11 | 0.55 -0.18 -0.07 | -0.06 0.20 0.16 |
| O10 | 0.06 -0.33 -1.86 | 0.40 0.14 0.57 | 0.09 0.19 0.73 | -0.10 0.57 0.11 | 0.47 0.00 -0.11 | -0.06 0.27 0.11 |
| O11 | -0.91 -0.83 -1.53 | 0.30 -0.46 0.09 | -0.25 -0.30 -0.88 | -0.05 -0.62 0.05 | -0.95 0.04 -0.13 | 0.01 -0.07 0.21 |
| O12 | -1.06 -0.19 -0.73 | -0.53 -0.04 -0.50 | -0.18 -0.10 -1.00 | -0.05 -0.56 -0.05 | -1.02 0.09 -0.10 | 0.08 -0.29 -0.08 |
| O13 | -0.19 2.81 -1.92 | -0.39 1.66 -0.25 | -0.19 1.94 -2.74 | 0.32 -0.78 0.07 | -2.29 1.11 0.17 | 0.65 0.51 0.01 |
| O14 | -0.75 -0.69 -0.90 | 0.23 -0.40 -0.01 | -0.17 -0.16 -0.68 | 0.04 -0.45 -0.08 | -1.29 -0.03 0.10 | -0.02 -0.06 0.13 |
| O15 | 0.32 0.09 0.16 | 0.22 -0.08 0.06 | 0.22 0.01 0.72 | -0.20 0.57 -0.14 | 0.81 -0.01 -0.01 | 0.12 0.11 -0.05 |
| O16 | -0.33 0.22 0.79 | -0.13 0.25 -1.61 | 0.29 0.04 1.28 | 0.04 0.47 -0.20 | 0.48 -0.07 -0.19 | 0.17 -0.02 0.26 |
| O17 | -0.74 -0.30 1.73 | -0.51 0.32 -0.37 | -0.27 -0.16 -1.14 | 0.12 -0.54 0.21 | -1.05 -0.17 0.23 | 0.30 -0.16 -0.10 |
| O18 | 2.05 1.75 0.20 | 0.76 -1.79 0.14 | 1.20 1.77 -2.72 | 0.07 -1.78 0.42 | -0.06 1.69 -0.09 | 0.63 0.85 -0.25 |
| O19 | 8.61 -7.57 0.39 | -4.94 3.68 -1.17 | 2.03 -2.85 -3.08 | 2.33 -2.79 0.73 | -0.10 -1.16 0.29 | 0.19 -0.63 -0.05 |
| O20 | -4.66 -1.95 -1.66 | -1.19 0.33 -2.56 | -3.53 -0.91 -3.90 | -0.80 -2.20 -0.10 | -2.79 -0.12 -1.27 | 0.40 -0.44 0.21 |
| O21 | 0.04 -0.49 0.98 | 0.78 -0.29 0.08 | 0.24 -0.81 3.06 | 0.13 1.18 -0.08 | 1.71 -0.24 0.20 | 0.11 -0.30 0.33 |
| O22 | -0.62 -0.74 1.65 | -0.04 0.76 0.35 | 0.22 -0.14 2.75 | -0.19 1.24 0.06 | 2.04 -0.13 0.21 | -0.04 -0.23 -0.19 |
| O23 | -0.50 0.33 0.56 | -0.41 -0.65 1.25 | 0.09 0.23 3.04 | -0.34 1.35 0.19 | 1.48 0.05 -0.01 | -0.14 0.34 0.14 |
| O24 | 1.12 0.47 0.10 | -0.23 0.34 1.46 | 1.16 0.28 2.69 | -0.16 1.77 0.26 | 1.40 -0.20 0.07 | -0.15 0.15 -0.10 |
| O25 | 0.89 2.71 2.45 | -0.01 0.81 0.72 | 0.09 0.26 3.84 | -0.88 1.67 -0.15 | 1.62 -1.00 0.02 | 0.69 0.11 -0.16 |
| O26 | -1.61 -0.98 -1.62 | 0.15 0.39 -0.24 | -1.05 -0.20 -2.57 | -0.02 -1.31 -0.35 | -2.55 0.15 0.01 | -0.35 -0.58 0.00 |
| O27 | 0.29 -0.33 1.30 | -0.13 0.01 0.22 | 0.50 0.06 0.64 | -0.16 0.71 0.14 | 0.40 -0.15 0.26 | 0.00 -0.07 -0.20 |
| O28 | 0.15 -0.15 0.18 | -0.46 0.58 -0.24 | 0.31 -0.13 0.83 | -0.16 0.57 -0.05 | 0.56 -0.01 0.15 | 0.24 -0.09 0.26 |
| O29 | -0.08 0.06 -0.37 | 0.28 -0.34 -1.39 | -0.04 -0.06 -0.96 | 0.13 -0.52 -0.17 | -0.95 0.13 -0.55 | 0.10 0.01 0.28 |
| O30 | -0.83 -1.30 -0.58 | -0.26 -0.22 1.62 | -0.42 -0.40 -1.58 | -0.04 -0.79 0.05 | -0.89 -0.06 -0.45 | -0.12 -0.03 -0.20 |
| O31 | -0.86 -0.74 -0.06 | -0.15 -0.61 -0.78 | -0.28 -0.15 -0.86 | -0.08 -0.86 -0.04 | -0.92 0.13 0.12 | -0.21 -0.09 0.19 |
| O32 | -0.45 -0.26 -0.72 | -0.04 0.11 -0.76 | -0.17 -0.04 -0.90 | 0.14 -0.67 0.10 | -0.82 -0.06 0.07 | 0.02 -0.01 0.06 |
| O33 | -0.23 -0.74 0.21 | 0.15 0.42 1.09 | 0.21 0.01 0.43 | -0.16 0.50 0.18 | 0.55 -0.18 -0.03 | -0.05 0.04 -0.20 |
| O34 | 0.38 -0.74 0.04 | 0.16 0.59 0.47 | 0.08 -0.14 1.12 | 0.02 0.65 0.03 | 0.57 -0.18 -0.02 | -0.10 0.17 0.15 |
| O35 | -0.55 -1.30 -1.06 | 0.29 -1.33 -0.34 | -0.65 -0.81 -2.48 | 0.03 -1.29 0.27 | -2.37 0.02 0.28 | -0.67 0.64 0.20 |
| O36 | 1.70 0.73 -1.05 | -1.66 -2.40 -2.17 | 2.14 0.43 -1.92 | -0.08 -0.95 -0.65 | -1.31 1.36 1.47 | 0.48 -0.61 -0.39 |
| Zn1 | 0.79 -0.21 1.17 | -0.11 0.05 1.45 | 0.97 0.35 0.08 | -0.20 1.94 -0.25 | 2.64 -0.20 -0.31 | -0.48 -0.07 0.10 |
| Zn2 | -0.18 -0.78 0.98 | 0.06 0.24 1.48 | 0.20 -0.60 2.52 | -0.19 2.12 -0.27 | 1.99 -0.16 0.34 | -0.15 0.15 0.01 |
| Zn3 | 4.06 0.46 0.52 | 0.95 0.19 -0.59 | 2.58 0.65 -1.20 | 0.90 -1.80 0.57 | -0.83 0.55 0.59 | 0.07 0.23 -0.06 |
| Zn4 | -1.79 0.16 -0.08 | -0.20 1.08 -0.77 | -1.57 0.85 -0.96 | -0.14 -1.60 0.55 | -2.78 0.07 -0.33 | -0.17 -0.46 -0.14 |
| Zn5 | 0.02 1.83 0.89 | 1.44 0.24 1.36 | 0.26 0.31 3.94 | -0.19 1.74 0.16 | 2.25 -0.28 0.65 | 0.15 0.60 0.02 |
| Zn6 | 0.51 0.00 1.03 | -0.41 -0.07 0.49 | 0.54 -0.31 2.31 | -0.26 1.43 0.25 | 2.38 -0.20 0.03 | 0.13 -0.04 -0.03 |
| Zn7 | 1.14 -0.16 -1.65 | -0.77 -0.17 -1.77 | -0.19 -0.65 -2.21 | 0.69 -2.01 -0.84 | -2.39 0.48 -0.07 | 0.50 0.08 -0.10 |
| Zn8 | 0.73 1.27 0.15 | 0.19 -0.81 0.00 | 1.09 1.11 0.37 | -0.62 -0.71 0.33 | -0.03 0.66 0.67 | 0.23 0.03 -0.14 |
| Ce1 | -0.43 -0.89 -0.88 | 0.32 0.16 0.63 | -0.18 -0.14 -0.01 | 0.02 0.02 0.01 | -0.37 -0.18 -0.01 | -0.01 0.02 0.02 |
| Ce2 | -0.43 0.08 -0.49 | 0.25 0.06 -0.40 | -0.12 -0.04 0.21 | -0.07 0.04 -0.09 | -0.16 0.06 -0.16 | 0.01 -0.02 0.10 |
| Ce3 | 1.19 -0.59 1.38 | -0.22 -0.09 0.16 | 0.44 -0.05 2.08 | -0.23 1.18 -0.12 | 1.41 -0.20 0.21 | 0.01 0.16 0.03 |
| Ce4 | -0.24 -0.89 -0.64 | -0.61 0.44 -0.48 | -0.44 -0.26 -1.71 | 0.20 -1.42 0.01 | -1.67 0.05 -0.46 | 0.21 -0.14 0.14 |
| Ce5 | -1.87 0.31 -1.93 | -0.14 0.16 0.38 | -0.50 0.10 -1.92 | 0.00 -0.83 -0.28 | -2.03 0.18 -0.28 | 0.17 -0.18 0.06 |
| Ce6 | 0.26 -0.19 0.49 | 0.38 0.29 0.46 | 0.01 -0.49 1.92 | -0.18 1.23 -0.13 | 1.46 -0.16 -0.09 | -0.08 0.06 -0.03 |
| Ce7 | -0.16 0.03 0.38 | -0.30 -0.08 -0.58 | 0.15 -0.08 -0.05 | -0.03 -0.03 0.01 | -0.18 0.08 -0.05 | 0.04 0.00 0.06 |
| Ce8 | -0.09 -0.83 0.23 | -0.25 0.12 0.24 | 0.14 -0.10 -0.26 | -0.06 -0.08 0.04 | -0.28 -0.09 -0.01 | 0.05 -0.01 0.01 |
| Ce9 | 0.00 -0.48 -0.44 | -0.11 1.06 0.58 | 0.52 -0.21 1.45 | -0.22 1.32 0.22 | 1.26 -0.17 -0.15 | 0.13 0.00 0.06 |
| Ce10 | -0.67 -0.11 -0.78 | -0.27 -0.23 -0.56 | -0.23 0.09 -1.95 | 0.01 -1.22 0.02 | -1.67 0.21 0.02 | -0.14 -0.05 0.02 |
| Ce11 | -0.90 -0.78 0.46 | 0.03 -0.98 -1.13 | -0.77 -0.47 -1.58 | 0.14 -1.51 0.04 | -1.64 0.04 -0.02 | -0.16 0.00 0.11 |
| Ce12 | -0.39 0.18 0.50 | 0.36 -0.10 0.46 | 0.57 0.43 1.20 | -0.16 1.16 0.09 | 1.23 -0.21 0.15 | 0.01 0.14 -0.05 |
| Tl1 | 1.99 0.14 -0.55 | 1.25 -0.85 0.59 | 0.33 -0.96 -3.13 | 0.88 -0.77 -0.16 | -2.91 0.17 0.44 | 0.80 -0.39 0.66 |
| Tl2 | -0.53 0.03 -0.84 | -1.31 -1.69 -2.34 | -0.53 1.15 -2.00 | -0.06 -0.45 -1.56 | 1.38 0.37 -1.31 | -1.36 0.11 0.44 |
| Tl3 | 1.89 1.70 -3.01 | -0.95 0.64 -1.81 | -0.26 0.87 -6.31 | 0.82 -1.39 -0.07 | -1.19 1.38 -1.63 | 0.32 -0.52 -0.13 |
| Tl4 | -0.87 0.69 -1.24 | -0.32 0.51 0.38 | -0.33 -1.26 -1.92 | -0.36 0.96 0.61 | 0.91 -1.75 -1.97 | 0.19 -0.36 -0.22 |
| Tl5 | -0.54 0.87 2.62 | 0.87 0.85 0.49 | -2.33 1.16 3.17 | 0.51 -0.78 1.28 | -2.27 0.13 0.16 | 0.29 0.19 0.04 |
| Tl6 | -0.38 1.16 0.81 | -0.06 0.40 0.86 | -0.57 -0.11 4.84 | 0.66 1.87 0.00 | 2.01 0.83 -0.25 | 0.06 -0.04 0.44 |
| Tl7 | 0.78 -0.31 3.44 | 0.64 -1.23 3.36 | -0.93 -0.99 2.24 | -1.01 1.45 -0.62 | 2.45 -0.16 0.96 | -1.62 -0.06 -1.49 |
| Tl8 | 2.39 -0.56 0.59 | 1.80 -1.50 1.59 | 1.54 -1.07 2.13 | 0.02 -0.71 -1.01 | 0.62 -0.08 2.69 | -0.70 -0.02 -0.53 |

They add this to e, in C/m²:

```
 0.249  -0.001  -0.033   0.025   0.024  -0.092
-0.117  -0.036  -0.176   0.052   0.052  -0.013
 0.077   0.337   0.138  -0.084  -0.056  -0.012
```

So the whole tensor is:

```
 0.223   0.038  -0.067   0.027   0.057  -0.058
-0.079  -0.016  -0.191   0.088   0.051   0.006
 0.101   0.358   0.149  -0.067  -0.067  -0.041
```

Its largest entry has a size of 0.36 ± 0.01 C/m². Worked out again, it changes by 0.001 with every frequency raised by 0.06%, as the tests moved the first frozen mode, with its noise added in quadrature; by 0.006 with the Born charges raised by the program's estimate of their error. In quadrature those give 0.006.

The same shifts lower the elastic constants by ΛᵀΦ⁻¹Λ/V, from a mean of 227.3 GPa for C₁₁, C₂₂ and C₃₃ with the atoms held to 144.4. At zero field, in GPa, they are:

```
150.4  100.8   41.6   -3.0  -12.4    2.3
100.8  164.1   57.0   -5.4   -2.2    4.3
 41.6   57.0  118.9   -2.6   -9.2    2.0
 -3.0   -5.4   -2.6   28.6    2.9   -2.6
-12.4   -2.2   -9.2    2.9   21.9   -0.4
  2.3    4.3    2.0   -2.6   -0.4   67.2
```

The response to a stress is d = e C⁻¹, in pC/N:

```
 2.77  -1.15  -0.67   0.50   3.71  -0.82
-0.54   0.94  -1.73   2.97   0.98   0.22
-1.78   3.18   0.06  -1.64  -3.50  -0.84
```

Over all directions, the largest longitudinal coefficient, the charge on two faces for a force across them, is 3.6 ± 0.1 pC/N, along (-0.31, -0.63, 0.71). Worked out again, it changes by 0.02 with every frequency raised by 0.06%, as the tests moved the first frozen mode, with its noise added in quadrature; by 0.06 with the Born charges raised by the program's estimate of their error. In quadrature those give 0.06. The strained cells' mesh, cutoff and step weren't tested, and aren't in these error bars. In Kelvin's form, which doubles the shear constants, the lowest eigenvalue of the elastic constants is 33.6 GPa.

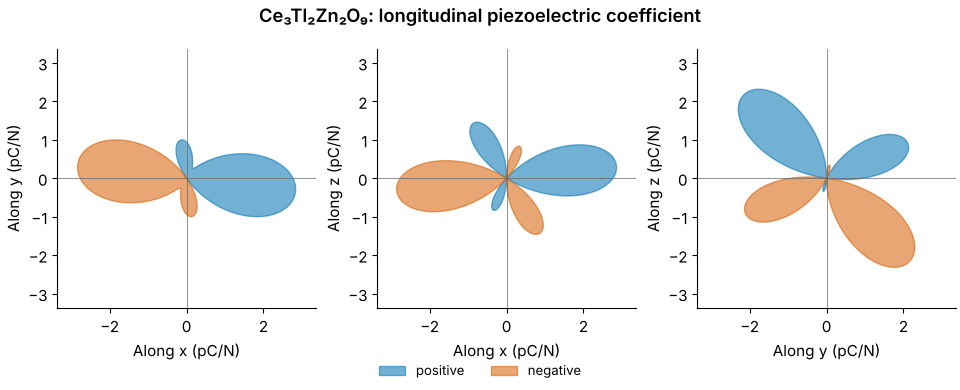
The longitudinal piezoelectric coefficient of polymorph S1 of Ce3Tl2Zn2O9 in the three Cartesian planes. The distance from the centre is its size along that direction, and the colour its sign. A plane that looks empty has almost none.

## Polarisation

The point group 1 is polar. A polarisation has a meaning only against a non-polar reference, and the nearest centrosymmetric arrangement that was found in this cell needs an atom to move by 1.92 Å, so none is given.

## Second harmonics

Third-order perturbation theory in r²SCAN gives the electrons' static second-order susceptibility, half of which is the second-harmonic tensor. In pm/V, with the harmonic's polarisation as rows and the pump's pairs xx, yy, zz, yz, xz and xy as columns, it returned the susceptibility:

```
 14.1898   11.1008   -1.2244    9.4495   -1.8292   -7.5376
 -7.5376  -14.0709    2.3186   -5.9080    9.4495   11.1008
 -1.8292   -5.9080   -6.3582    2.3186   -1.2244    9.4495
```

Halved and averaged over the symmetry, that is:

```
 7.095   5.550  -0.612   4.725  -0.915  -3.769
-3.769  -7.035   1.159  -2.954   4.725   5.550
-0.915  -2.954  -3.179   1.159  -0.612   4.725
```

The largest static second-harmonic coefficient is d₁₁ = 7.1 ± 0.8 pm/V, and the root mean square for a powder is 8.18. That error bar is the program's own bound. These are the limits at long wavelength. The indices' dispersion, which decides whether the phases can be matched, isn't included.

The error bars are numerical, and rounded up. They leave out the functional's own error, which is usually the larger, and all effects of temperature.

```
Our DFT code, r²SCAN+rVV10, the stress and forces of a strained cell: 64 atoms (P1 at rest), 5×5×2 k-points, 500 eV, 47 s (median of 12 runs) on one NVIDIA GB200 GPU
```

## Limits

All values are at 0 K, for a single domain.
